# Valence photoemission: USb3Ir2, polymorph F1

USb3Ir2 is treated as an alloy, with no charges.

An X-ray ejects a valence electron from close to a nucleus, where its orbital is much as in the free atom. So the spectrum is the density of filled states, with each element's s, p, d and f parts weighted by that atomic shell's cross-section: I(E) = Σ (σ/s) × D(E), with s the share that is explained below. The weights fall at different rates as the photons harden, so two photon energies tell the orbitals apart.

The states are from r²SCAN, at a cutoff of 500 eV, on the structure that r²SCAN+rVV10 relaxed, and are repeated in LAK, a meta-GGA of another design, for an error bar. Their energies are Kohn–Sham levels, which put localised bands at too small a binding energy. Spin–orbit splitting, satellites, lifetimes and the angle of emission are left out. Spectra are broadened to 0.6 eV at half height.

A cross-section is for a whole electron, while D(E) counts only the part of each state that lies inside the atoms' spheres. So each cross-section is divided by the share of the free atom's orbital that lies inside the same sphere. That is rough where the share is small, as for a cation's empty outer shells.

Nothing bound by more than 34 eV is shown, nor these shells, which lie near that limit or are frozen in the core: U 6s.

Ordering of polymorph F1: F1-1, C2/c, 24 atoms, standing for orderings with 100% of the polymorph's weight at 300 K. Taken as metals: USb3Ir2, U3Sb4Ir3, UIr3. Within 0.1 Å F1-1 has the symmetry P-31c, so small splittings between sites which that makes alike may be left over from the relaxation.

Spins in F1-1 are parallel (ferromagnetic), the lowest order found in this cell; in U3Sb4Ir3 are parallel (ferromagnetic), as relaxed, which need not be the lowest order; in UIr3 are parallel (ferromagnetic), as relaxed, which need not be the lowest order. The atoms of F1-1 stay where they were relaxed in another spin order, and ± leaves out relaxing them again. No phase here has a Hubbard U.

For reference, U3Sb4Ir3, Sb2Ir and UIr3 are relaxed in the same way and put through the same calculation. They made up the lowest mixture of competing phases at 0 K in the learned potential of the structure search. DFT may favour another mixture, so a sample that split could hold other phases, with other spectra.

The cross-sections are calculated for free atoms in their ground configurations, in the Hartree–Fock–Slater model, without relativity. For each electron of a shell l they are σ = (4π²αω/3)[l R(l − 1)² + (l + 1) R(l + 1)²]/(2l + 1), with R the radial dipole integral to the continuum. Each orbital is given the cross-section of the element's outermost shell of that kind. Where the filled s or p shell beneath is in the valence too, states within 6 eV of that deep band's peak are given the deep shell's cross-section instead. A d or f part with no such shell in the valence is mostly the neighbours' tails, and gets no weight.

| Shell | Level in the free atom (eV) | Barns per electron at 1.5 keV | Barns per electron at 6 keV | Radius set for the sphere (Å) | Share inside it |
| --- | --- | --- | --- | --- | --- |
| Sb 5s | -14.9 | 737 | 50.7 | 1.39 | 0.737 |
| Sb 5p | -7.3 | 516 | 23.3 | 1.39 | 0.503 |
| Sb 4d | -43.0 | 4230 | 58.2 | 1.39 | 0.998 |
| Ir 6s | -7.2 | 319 | 24.6 | 1.41 | 0.365 |
| Ir 6p | -3.5 | 125 | 8.67 | 1.41 | 0.111 |
| Ir 5d | -13.3 | 2280 | 78.9 | 1.41 | 0.937 |
| U 7s | -4.8 | 164 | 12.6 | 1.45 | 0.0874 |
| U 7p | -2.8 | 72.7 | 5.57 | 1.45 | 0.0284 |
| U 6p | -26.1 | 1350 | 104 | 1.45 | 0.919 |
| U 6d | -6.1 | 749 | 36.9 | 1.45 | 0.591 |
| U 5f | -16.1 | 4320 | 55.2 | 1.45 | 0.985 |

## USb3Ir2, polymorph F1, ordering F1-1

In r²SCAN, on a 5×5×5 mesh, the Fermi level is at 8.8977 eV. The settings and the last cycles are below, and then, as a sample of VASP's projections, those of the highest filled band of spin up at the first k-point. The atoms are 12 Sb, 8 Ir, 4 U, in that order.

```
ENCUT = 500
ISMEAR = 0
SIGMA = 0.1
ISPIN = 2
METAGGA = R2SCAN
LORBIT = 1
RWIGS = 1.39 1.41 1.45

       N       E                     dE             d eps       ncg     rms          rms(c)
DAV:  78    -0.106458637499E+04   -0.67161E-04   -0.31865E-04 36520   0.851E-02    0.394E-02
DAV:  79    -0.106458639127E+04   -0.16282E-04   -0.20759E-04 33320   0.886E-02
   1 F= -.10645864E+04 E0= -.10645603E+04  d E =-.521041E-01  mag=   -10.8285

band   180 # energy    8.70817165 # occ.  0.99632623
ion      s     py     pz     px    dxy    dyz    dz2    dxz  x2-y2  fy3x2   fxyz   fyz2    fz3   fxz2   fzx2    fx3    tot
    1  0.000  0.012  0.000  0.015  0.000  0.001  0.000  0.000  0.001  0.000  0.000  0.000  0.000  0.000  0.000  0.000  0.030
    2  0.000  0.003  0.000  0.024  0.001  0.000  0.000  0.000  0.000  0.000  0.000  0.000  0.000  0.000  0.000  0.000  0.030
    3  0.000  0.002  0.000  0.030  0.001  0.000  0.000  0.000  0.000  0.000  0.000  0.000  0.000  0.000  0.000  0.000  0.034
    4  0.000  0.016  0.000  0.015  0.000  0.000  0.000  0.000  0.001  0.000  0.000  0.000  0.000  0.000  0.000  0.000  0.034
    5  0.000  0.016  0.000  0.015  0.000  0.000  0.000  0.000  0.001  0.000  0.000  0.000  0.000  0.000  0.000  0.000  0.034
    6  0.000  0.026  0.000  0.001  0.001  0.000  0.000  0.001  0.001  0.000  0.000  0.000  0.000  0.000  0.000  0.000  0.030
    7  0.000  0.026  0.000  0.001  0.001  0.000  0.000  0.001  0.001  0.000  0.000  0.000  0.000  0.000  0.000  0.000  0.030
    8  0.000  0.029  0.000  0.002  0.001  0.000  0.000  0.000  0.001  0.000  0.000  0.000  0.000  0.000  0.000  0.000  0.034
    9  0.000  0.012  0.000  0.015  0.000  0.001  0.000  0.000  0.001  0.000  0.000  0.000  0.000  0.000  0.000  0.000  0.030
   10  0.000  0.002  0.000  0.030  0.001  0.000  0.000  0.000  0.000  0.000  0.000  0.000  0.000  0.000  0.000  0.000  0.034
   11  0.000  0.003  0.000  0.024  0.001  0.000  0.000  0.000  0.000  0.000  0.000  0.000  0.000  0.000  0.000  0.000  0.030
   12  0.000  0.029  0.000  0.002  0.001  0.000  0.000  0.000  0.001  0.000  0.000  0.000  0.000  0.000  0.000  0.000  0.034
   13  0.000  0.001  0.000  0.000  0.003  0.000  0.000  0.000  0.006  0.000  0.000  0.000  0.000  0.000  0.000  0.000  0.012
   14  0.000  0.001  0.000  0.001  0.002  0.000  0.000  0.000  0.008  0.000  0.000  0.000  0.000  0.000  0.000  0.000  0.012
   15  0.000  0.000  0.000  0.001  0.010  0.000  0.000  0.000  0.000  0.000  0.000  0.000  0.000  0.000  0.000  0.000  0.012
   16  0.000  0.000  0.000  0.001  0.010  0.000  0.000  0.000  0.000  0.000  0.000  0.000  0.000  0.000  0.000  0.000  0.012
   17  0.000  0.001  0.000  0.001  0.002  0.000  0.000  0.000  0.008  0.000  0.000  0.000  0.000  0.000  0.000  0.000  0.012
   18  0.000  0.001  0.000  0.000  0.003  0.000  0.000  0.000  0.006  0.000  0.000  0.000  0.000  0.000  0.000  0.000  0.012
   19  0.000  0.000  0.035  0.000  0.000  0.000  0.000  0.000  0.000  0.000  0.000  0.000  0.000  0.000  0.000  0.000  0.035
   20  0.000  0.000  0.035  0.000  0.000  0.000  0.000  0.000  0.000  0.000  0.000  0.000  0.000  0.000  0.000  0.000  0.035
   21  0.000  0.000  0.000  0.000  0.000  0.000  0.000  0.000  0.000  0.000  0.000  0.000  0.000  0.000  0.000  0.000  0.001
   22  0.000  0.000  0.005  0.000  0.000  0.000  0.000  0.000  0.000  0.000  0.000  0.000  0.030  0.000  0.000  0.000  0.036
   23  0.000  0.000  0.005  0.000  0.000  0.000  0.000  0.000  0.000  0.000  0.000  0.000  0.030  0.000  0.000  0.000  0.036
   24  0.000  0.000  0.000  0.000  0.000  0.000  0.000  0.000  0.000  0.000  0.000  0.000  0.000  0.000  0.000  0.000  0.001
tot    0.001  0.180  0.082  0.181  0.038  0.003  0.003  0.003  0.036  0.002  0.001  0.001  0.063  0.001  0.001  0.002  0.599
```

In LAK, on a 5×5×5 mesh, the Fermi level is at 9.1867 eV. The settings and the last cycles are below, and then, as a sample of VASP's projections, those of the highest filled band of spin up at the first k-point. The atoms are 12 Sb, 8 Ir, 4 U, in that order.

```
ENCUT = 500
ISMEAR = 0
SIGMA = 0.1
ISPIN = 2
METAGGA = LAK
LORBIT = 1
RWIGS = 1.39 1.41 1.45

       N       E                     dE             d eps       ncg     rms          rms(c)
DAV:  43     0.932361830593E+03   -0.74783E-04   -0.99574E-05 28016   0.768E-02    0.305E-02
DAV:  44     0.932361807155E+03   -0.23438E-04   -0.24221E-05 23888   0.871E-02
   1 F= 0.93236181E+03 E0= 0.93238505E+03  d E =-.464854E-01  mag=    11.5918

band   191 # energy    9.04456646 # occ.  0.97780368
ion      s     py     pz     px    dxy    dyz    dz2    dxz  x2-y2  fy3x2   fxyz   fyz2    fz3   fxz2   fzx2    fx3    tot
    1  0.000  0.001  0.000  0.000  0.000  0.000  0.000  0.000  0.000  0.000  0.000  0.000  0.000  0.000  0.000  0.000  0.001
    2  0.000  0.000  0.000  0.001  0.000  0.000  0.000  0.000  0.000  0.000  0.000  0.000  0.000  0.000  0.000  0.000  0.002
    3  0.000  0.000  0.000  0.001  0.000  0.000  0.000  0.000  0.000  0.000  0.000  0.000  0.000  0.000  0.000  0.000  0.002
    4  0.000  0.001  0.000  0.000  0.000  0.000  0.000  0.000  0.000  0.000  0.000  0.000  0.000  0.000  0.000  0.000  0.001
    5  0.000  0.001  0.000  0.000  0.000  0.000  0.000  0.000  0.000  0.000  0.000  0.000  0.000  0.000  0.000  0.000  0.001
    6  0.000  0.000  0.000  0.001  0.000  0.000  0.000  0.000  0.000  0.000  0.000  0.000  0.000  0.000  0.000  0.000  0.002
    7  0.000  0.000  0.000  0.001  0.000  0.000  0.000  0.000  0.000  0.000  0.000  0.000  0.000  0.000  0.000  0.000  0.002
    8  0.000  0.000  0.000  0.001  0.000  0.000  0.000  0.000  0.000  0.000  0.000  0.000  0.000  0.000  0.000  0.000  0.002
    9  0.000  0.001  0.000  0.000  0.000  0.000  0.000  0.000  0.000  0.000  0.000  0.000  0.000  0.000  0.000  0.000  0.001
   10  0.000  0.000  0.000  0.001  0.000  0.000  0.000  0.000  0.000  0.000  0.000  0.000  0.000  0.000  0.000  0.000  0.002
   11  0.000  0.000  0.000  0.001  0.000  0.000  0.000  0.000  0.000  0.000  0.000  0.000  0.000  0.000  0.000  0.000  0.002
   12  0.000  0.000  0.000  0.001  0.000  0.000  0.000  0.000  0.000  0.000  0.000  0.000  0.000  0.000  0.000  0.000  0.002
   13  0.001  0.001  0.000  0.004  0.009  0.001  0.000  0.000  0.003  0.000  0.000  0.000  0.000  0.000  0.000  0.000  0.019
   14  0.001  0.001  0.000  0.004  0.009  0.001  0.000  0.000  0.003  0.000  0.000  0.000  0.000  0.000  0.000  0.000  0.019
   15  0.001  0.004  0.000  0.000  0.000  0.000  0.000  0.000  0.012  0.000  0.000  0.000  0.000  0.000  0.000  0.000  0.017
   16  0.001  0.004  0.000  0.000  0.000  0.000  0.000  0.000  0.012  0.000  0.000  0.000  0.000  0.000  0.000  0.000  0.017
   17  0.001  0.001  0.000  0.004  0.009  0.001  0.000  0.000  0.003  0.000  0.000  0.000  0.000  0.000  0.000  0.000  0.019
   18  0.001  0.001  0.000  0.004  0.009  0.001  0.000  0.000  0.003  0.000  0.000  0.000  0.000  0.000  0.000  0.000  0.019
   19  0.002  0.000  0.000  0.000  0.000  0.000  0.000  0.000  0.000  0.000  0.000  0.000  0.000  0.000  0.000  0.000  0.002
   20  0.002  0.000  0.000  0.000  0.000  0.000  0.000  0.000  0.000  0.000  0.000  0.000  0.000  0.000  0.000  0.000  0.002
   21  0.000  0.000  0.009  0.000  0.000  0.000  0.000  0.000  0.000  0.081  0.000  0.000  0.012  0.000  0.000  0.001  0.104
   22  0.000  0.000  0.000  0.000  0.000  0.000  0.000  0.000  0.000  0.268  0.000  0.000  0.000  0.000  0.000  0.000  0.268
   23  0.000  0.000  0.000  0.000  0.000  0.000  0.000  0.000  0.000  0.268  0.000  0.000  0.000  0.000  0.000  0.000  0.268
   24  0.000  0.000  0.009  0.000  0.000  0.000  0.000  0.000  0.000  0.081  0.000  0.000  0.012  0.000  0.000  0.001  0.104
tot    0.011  0.019  0.020  0.023  0.036  0.003  0.000  0.002  0.036  0.697  0.001  0.000  0.024  0.000  0.001  0.002  0.876
```

The filled states of r²SCAN, per eV and atom, summed from VASP's projections with a Gaussian of standard deviation 0.15 eV, and the two spectra in barns per eV and atom, are below. Rows with next to no filled states are left out.

| Binding energy (eV) | Sb s | Sb p | Sb d | Sb f | Ir s | Ir p | Ir d | U s | U p | U d | U f | At 1.5 keV | At 6 keV |
| --- | --- | --- | --- | --- | --- | --- | --- | --- | --- | --- | --- | --- | --- |
| -0.4 | 0.000 | 0.000 | 0.000 | 0.000 | 0.000 | 0.000 | 0.001 | 0.000 | 0.000 | 0.000 | 0.001 | 82.1 | 1.57 |
| -0.2 | 0.001 | 0.004 | 0.001 | 0.000 | 0.000 | 0.002 | 0.007 | 0.000 | 0.000 | 0.002 | 0.021 | 326 | 6.02 |
| 0.0 | 0.002 | 0.018 | 0.003 | 0.000 | 0.002 | 0.010 | 0.033 | 0.001 | 0.001 | 0.010 | 0.117 | 863 | 15.4 |
| 0.2 | 0.004 | 0.035 | 0.006 | 0.001 | 0.004 | 0.021 | 0.066 | 0.002 | 0.003 | 0.019 | 0.331 | 1570 | 27.5 |
| 0.4 | 0.005 | 0.052 | 0.008 | 0.001 | 0.004 | 0.030 | 0.085 | 0.002 | 0.004 | 0.023 | 0.478 | 2010 | 36.2 |
| 0.6 | 0.006 | 0.079 | 0.008 | 0.001 | 0.004 | 0.034 | 0.110 | 0.002 | 0.003 | 0.023 | 0.350 | 1980 | 38.6 |
| 0.8 | 0.007 | 0.108 | 0.009 | 0.002 | 0.004 | 0.036 | 0.167 | 0.002 | 0.003 | 0.019 | 0.244 | 1680 | 37.5 |
| 1.0 | 0.007 | 0.115 | 0.009 | 0.002 | 0.004 | 0.036 | 0.198 | 0.002 | 0.003 | 0.016 | 0.129 | 1340 | 35 |
| 1.2 | 0.007 | 0.103 | 0.009 | 0.002 | 0.004 | 0.032 | 0.203 | 0.001 | 0.003 | 0.015 | 0.057 | 1110 | 33.3 |
| 1.4 | 0.007 | 0.105 | 0.009 | 0.003 | 0.005 | 0.033 | 0.250 | 0.001 | 0.003 | 0.019 | 0.038 | 1030 | 34 |
| 1.6 | 0.008 | 0.107 | 0.010 | 0.003 | 0.005 | 0.031 | 0.288 | 0.001 | 0.003 | 0.019 | 0.032 | 1050 | 35.7 |
| 1.8 | 0.008 | 0.103 | 0.011 | 0.003 | 0.005 | 0.025 | 0.293 | 0.001 | 0.003 | 0.014 | 0.026 | 1100 | 37.9 |
| 2.0 | 0.009 | 0.105 | 0.011 | 0.003 | 0.006 | 0.025 | 0.333 | 0.001 | 0.003 | 0.010 | 0.025 | 1260 | 43.5 |
| 2.2 | 0.012 | 0.104 | 0.013 | 0.004 | 0.009 | 0.026 | 0.461 | 0.001 | 0.004 | 0.010 | 0.026 | 1620 | 56 |
| 2.4 | 0.014 | 0.097 | 0.017 | 0.006 | 0.015 | 0.024 | 0.729 | 0.001 | 0.008 | 0.013 | 0.031 | 2150 | 73.9 |
| 2.6 | 0.013 | 0.083 | 0.021 | 0.008 | 0.021 | 0.019 | 1.000 | 0.001 | 0.012 | 0.019 | 0.037 | 2580 | 88.6 |
| 2.8 | 0.010 | 0.075 | 0.023 | 0.007 | 0.021 | 0.015 | 0.994 | 0.002 | 0.011 | 0.026 | 0.034 | 2670 | 91.9 |
| 3.0 | 0.009 | 0.082 | 0.021 | 0.005 | 0.020 | 0.015 | 0.845 | 0.003 | 0.009 | 0.032 | 0.027 | 2480 | 85.8 |
| 3.2 | 0.010 | 0.099 | 0.018 | 0.004 | 0.022 | 0.017 | 0.745 | 0.004 | 0.007 | 0.036 | 0.027 | 2200 | 76.6 |
| 3.4 | 0.011 | 0.107 | 0.014 | 0.003 | 0.022 | 0.017 | 0.618 | 0.003 | 0.006 | 0.036 | 0.025 | 1910 | 67.1 |
| 3.6 | 0.012 | 0.112 | 0.012 | 0.003 | 0.022 | 0.016 | 0.506 | 0.003 | 0.006 | 0.033 | 0.018 | 1650 | 58.8 |
| 3.8 | 0.011 | 0.122 | 0.011 | 0.002 | 0.023 | 0.016 | 0.454 | 0.003 | 0.005 | 0.032 | 0.012 | 1450 | 52.7 |
| 4.0 | 0.009 | 0.135 | 0.010 | 0.002 | 0.023 | 0.016 | 0.398 | 0.004 | 0.006 | 0.029 | 0.008 | 1320 | 48.4 |
| 4.2 | 0.008 | 0.151 | 0.009 | 0.001 | 0.022 | 0.016 | 0.360 | 0.004 | 0.006 | 0.023 | 0.006 | 1220 | 45.3 |
| 4.4 | 0.008 | 0.163 | 0.009 | 0.001 | 0.020 | 0.014 | 0.353 | 0.004 | 0.005 | 0.018 | 0.005 | 1130 | 42.3 |
| 4.6 | 0.008 | 0.156 | 0.007 | 0.001 | 0.018 | 0.012 | 0.316 | 0.004 | 0.004 | 0.015 | 0.004 | 1000 | 37.9 |
| 4.8 | 0.007 | 0.132 | 0.005 | 0.001 | 0.017 | 0.009 | 0.225 | 0.003 | 0.003 | 0.010 | 0.003 | 859 | 32.8 |
| 5.0 | 0.010 | 0.152 | 0.005 | 0.001 | 0.024 | 0.009 | 0.212 | 0.002 | 0.004 | 0.010 | 0.002 | 749 | 29.2 |
| 5.2 | 0.011 | 0.146 | 0.005 | 0.000 | 0.031 | 0.009 | 0.166 | 0.002 | 0.004 | 0.009 | 0.002 | 662 | 26.6 |
| 5.4 | 0.013 | 0.136 | 0.004 | 0.000 | 0.039 | 0.008 | 0.128 | 0.002 | 0.004 | 0.009 | 0.001 | 593 | 24.5 |
| 5.6 | 0.015 | 0.147 | 0.004 | 0.000 | 0.048 | 0.008 | 0.122 | 0.002 | 0.004 | 0.009 | 0.001 | 552 | 23.5 |
| 5.8 | 0.015 | 0.153 | 0.003 | 0.000 | 0.048 | 0.009 | 0.110 | 0.003 | 0.004 | 0.008 | 0.001 | 509 | 22 |
| 6.0 | 0.013 | 0.138 | 0.002 | 0.000 | 0.046 | 0.009 | 0.086 | 0.003 | 0.003 | 0.007 | 0.001 | 432 | 19.1 |
| 6.2 | 0.011 | 0.108 | 0.002 | 0.000 | 0.047 | 0.006 | 0.055 | 0.003 | 0.002 | 0.005 | 0.001 | 323 | 14.7 |
| 6.4 | 0.007 | 0.064 | 0.001 | 0.000 | 0.036 | 0.003 | 0.027 | 0.002 | 0.001 | 0.003 | 0.000 | 205 | 9.61 |
| 6.6 | 0.003 | 0.027 | 0.000 | 0.000 | 0.018 | 0.001 | 0.009 | 0.002 | 0.001 | 0.001 | 0.000 | 105 | 5.09 |
| 6.8 | 0.001 | 0.009 | 0.000 | 0.000 | 0.006 | 0.000 | 0.002 | 0.001 | 0.000 | 0.000 | 0.000 | 42.4 | 2.13 |
| 7.0 | 0.000 | 0.002 | 0.000 | 0.000 | 0.001 | 0.000 | 0.000 | 0.000 | 0.000 | 0.000 | 0.000 | 13.3 | 0.685 |
| 8.2 | 0.003 | 0.000 | 0.000 | 0.000 | 0.000 | 0.000 | 0.000 | 0.000 | 0.000 | 0.000 | 0.000 | 6.72 | 0.424 |
| 8.4 | 0.010 | 0.000 | 0.000 | 0.000 | 0.000 | 0.001 | 0.001 | 0.000 | 0.000 | 0.000 | 0.000 | 15.6 | 0.978 |
| 8.6 | 0.019 | 0.001 | 0.000 | 0.000 | 0.001 | 0.001 | 0.001 | 0.000 | 0.000 | 0.000 | 0.000 | 30.2 | 1.88 |
| 8.8 | 0.027 | 0.001 | 0.000 | 0.000 | 0.001 | 0.001 | 0.002 | 0.000 | 0.000 | 0.000 | 0.000 | 60.8 | 3.73 |
| 9.0 | 0.068 | 0.003 | 0.001 | 0.000 | 0.004 | 0.003 | 0.007 | 0.000 | 0.001 | 0.001 | 0.000 | 125 | 7.6 |
| 9.2 | 0.151 | 0.004 | 0.001 | 0.000 | 0.007 | 0.006 | 0.017 | 0.000 | 0.001 | 0.001 | 0.000 | 219 | 13.2 |
| 9.4 | 0.237 | 0.007 | 0.002 | 0.000 | 0.011 | 0.009 | 0.028 | 0.000 | 0.002 | 0.002 | 0.000 | 299 | 18.1 |
| 9.6 | 0.239 | 0.008 | 0.002 | 0.000 | 0.012 | 0.009 | 0.028 | 0.000 | 0.002 | 0.002 | 0.000 | 320 | 19.4 |
| 9.8 | 0.202 | 0.008 | 0.001 | 0.000 | 0.011 | 0.008 | 0.022 | 0.000 | 0.002 | 0.001 | 0.000 | 288 | 17.5 |
| 10.0 | 0.151 | 0.007 | 0.001 | 0.000 | 0.011 | 0.005 | 0.015 | 0.000 | 0.002 | 0.001 | 0.000 | 239 | 14.7 |
| 10.2 | 0.127 | 0.007 | 0.001 | 0.000 | 0.011 | 0.004 | 0.012 | 0.000 | 0.002 | 0.001 | 0.000 | 214 | 13.3 |
| 10.4 | 0.151 | 0.006 | 0.001 | 0.000 | 0.009 | 0.004 | 0.014 | 0.000 | 0.002 | 0.001 | 0.000 | 222 | 13.8 |
| 10.6 | 0.193 | 0.006 | 0.001 | 0.000 | 0.006 | 0.005 | 0.018 | 0.000 | 0.002 | 0.002 | 0.000 | 235 | 14.7 |
| 10.8 | 0.167 | 0.005 | 0.001 | 0.000 | 0.004 | 0.005 | 0.014 | 0.000 | 0.002 | 0.001 | 0.000 | 228 | 14.4 |
| 11.0 | 0.155 | 0.005 | 0.000 | 0.000 | 0.006 | 0.005 | 0.009 | 0.000 | 0.003 | 0.001 | 0.000 | 212 | 13.6 |
| 11.2 | 0.156 | 0.006 | 0.000 | 0.000 | 0.008 | 0.006 | 0.007 | 0.000 | 0.004 | 0.001 | 0.000 | 198 | 12.9 |
| 11.4 | 0.142 | 0.005 | 0.000 | 0.000 | 0.009 | 0.005 | 0.005 | 0.000 | 0.004 | 0.000 | 0.000 | 176 | 11.6 |
| 11.6 | 0.105 | 0.004 | 0.000 | 0.000 | 0.009 | 0.003 | 0.003 | 0.000 | 0.003 | 0.000 | 0.000 | 145 | 9.64 |
| 11.8 | 0.084 | 0.003 | 0.000 | 0.000 | 0.009 | 0.002 | 0.002 | 0.000 | 0.003 | 0.000 | 0.000 | 117 | 7.87 |
| 12.0 | 0.074 | 0.002 | 0.000 | 0.000 | 0.008 | 0.002 | 0.002 | 0.000 | 0.002 | 0.000 | 0.000 | 98.3 | 6.65 |
| 12.2 | 0.065 | 0.002 | 0.000 | 0.000 | 0.008 | 0.001 | 0.001 | 0.000 | 0.002 | 0.000 | 0.000 | 84.2 | 5.72 |
| 12.4 | 0.056 | 0.001 | 0.000 | 0.000 | 0.007 | 0.001 | 0.001 | 0.000 | 0.001 | 0.000 | 0.000 | 71.4 | 4.87 |
| 12.6 | 0.047 | 0.001 | 0.000 | 0.000 | 0.007 | 0.001 | 0.001 | 0.000 | 0.001 | 0.000 | 0.000 | 57.2 | 3.91 |
| 12.8 | 0.033 | 0.000 | 0.000 | 0.000 | 0.005 | 0.000 | 0.001 | 0.000 | 0.000 | 0.000 | 0.000 | 40 | 2.74 |
| 13.0 | 0.015 | 0.000 | 0.000 | 0.000 | 0.002 | 0.000 | 0.000 | 0.000 | 0.000 | 0.000 | 0.000 | 22.2 | 1.52 |
| 13.2 | 0.003 | 0.000 | 0.000 | 0.000 | 0.001 | 0.000 | 0.000 | 0.000 | 0.000 | 0.000 | 0.000 | 8.88 | 0.61 |
| 18.0 | 0.000 | 0.000 | 0.000 | 0.000 | 0.000 | 0.000 | 0.000 | 0.000 | 0.001 | 0.000 | 0.000 | 11.1 | 0.845 |
| 18.2 | 0.000 | 0.000 | 0.000 | 0.000 | 0.000 | 0.000 | 0.000 | 0.000 | 0.014 | 0.000 | 0.000 | 36.5 | 2.79 |
| 18.4 | 0.000 | 0.000 | 0.000 | 0.000 | 0.000 | 0.000 | 0.000 | 0.000 | 0.054 | 0.000 | 0.000 | 88.9 | 6.8 |
| 18.6 | 0.000 | 0.000 | 0.000 | 0.000 | 0.000 | 0.000 | 0.000 | 0.000 | 0.071 | 0.000 | 0.000 | 219 | 16.8 |
| 18.8 | 0.001 | 0.000 | 0.000 | 0.000 | 0.000 | 0.001 | 0.001 | 0.000 | 0.230 | 0.000 | 0.000 | 511 | 39.1 |
| 19.0 | 0.002 | 0.001 | 0.000 | 0.000 | 0.002 | 0.002 | 0.003 | 0.000 | 0.776 | 0.000 | 0.000 | 830 | 63.5 |
| 19.2 | 0.002 | 0.001 | 0.000 | 0.000 | 0.003 | 0.002 | 0.003 | 0.000 | 0.753 | 0.000 | 0.000 | 833 | 63.7 |
| 19.4 | 0.001 | 0.000 | 0.000 | 0.000 | 0.001 | 0.001 | 0.001 | 0.000 | 0.235 | 0.000 | 0.000 | 554 | 42.4 |
| 19.6 | 0.000 | 0.000 | 0.000 | 0.000 | 0.000 | 0.000 | 0.000 | 0.000 | 0.107 | 0.000 | 0.000 | 425 | 32.5 |
| 19.8 | 0.000 | 0.000 | 0.000 | 0.000 | 0.001 | 0.001 | 0.001 | 0.000 | 0.355 | 0.000 | 0.000 | 626 | 47.9 |
| 20.0 | 0.002 | 0.001 | 0.000 | 0.000 | 0.002 | 0.002 | 0.003 | 0.000 | 0.837 | 0.000 | 0.000 | 855 | 65.5 |
| 20.2 | 0.001 | 0.001 | 0.000 | 0.000 | 0.002 | 0.002 | 0.002 | 0.000 | 0.610 | 0.000 | 0.000 | 746 | 57.1 |
| 20.4 | 0.000 | 0.000 | 0.000 | 0.000 | 0.001 | 0.000 | 0.001 | 0.000 | 0.160 | 0.000 | 0.000 | 400 | 30.6 |
| 20.6 | 0.000 | 0.000 | 0.000 | 0.000 | 0.000 | 0.000 | 0.000 | 0.000 | 0.032 | 0.000 | 0.000 | 138 | 10.5 |
| 20.8 | 0.000 | 0.000 | 0.000 | 0.000 | 0.000 | 0.000 | 0.000 | 0.000 | 0.003 | 0.000 | 0.000 | 32.4 | 2.48 |
| 29.4 | 0.000 | 0.000 | 0.032 | 0.000 | 0.000 | 0.000 | 0.000 | 0.000 | 0.000 | 0.000 | 0.000 | 3690 | 50.9 |
| 29.6 | 0.000 | 0.000 | 1.222 | 0.000 | 0.000 | 0.000 | 0.000 | 0.000 | 0.000 | 0.000 | 0.000 | 13600 | 188 |
| 29.8 | 0.000 | 0.000 | 8.479 | 0.000 | 0.000 | 0.001 | 0.001 | 0.000 | 0.000 | 0.000 | 0.000 | 27700 | 382 |
| 30.0 | 0.000 | 0.000 | 11.431 | 0.000 | 0.000 | 0.001 | 0.001 | 0.000 | 0.000 | 0.000 | 0.000 | 31200 | 430 |
| 30.2 | 0.000 | 0.000 | 3.312 | 0.000 | 0.000 | 0.000 | 0.000 | 0.000 | 0.000 | 0.000 | 0.000 | 19500 | 269 |
| 30.4 | 0.000 | 0.000 | 0.225 | 0.000 | 0.000 | 0.000 | 0.000 | 0.000 | 0.000 | 0.000 | 0.000 | 6820 | 93.9 |
| 30.6 | 0.000 | 0.000 | 0.003 | 0.000 | 0.000 | 0.000 | 0.000 | 0.000 | 0.000 | 0.000 | 0.000 | 1340 | 18.4 |

The peaks at 1.5 keV are below. A peak's place in LAK is the energy that has the same share of the electrons above it.

| Phase | Binding energy (eV) | In LAK (eV) | Height (b/eV per atom) | Made of |
| --- | --- | --- | --- | --- |
| F1-1 | 0.5 ± <0.1 | 0.5 | 2050 | U f 79%, Ir d 12% |
| F1-1 | 2.8 ± 0.1 | 2.9 | 2670 | Ir d 84% |
| F1-1 | 9.6 ± 0.1 | 9.7 | 320 | Sb s 68%, Ir d 19% |
| F1-1 | 19.1 ± 0.2 | 18.9 | 884 | U p 99% |
| F1-1 | 20.0 ± <0.1 | 20.0 | 855 | U p 99% |
| F1-1 | 29.9 ± 0.3 | 30.2 | 31700 | Sb d 100% |

## U3Sb4Ir3, a competing phase

The run in r²SCAN gave nothing, since a simpler run of the same cell had failed and this one wasn't tried.

The run in LAK gave nothing, since a simpler run of the same cell had failed and this one wasn't tried.

## Sb2Ir, a competing phase

In r²SCAN, on a 4×5×5 mesh, the highest filled level is at 7.1965 eV. The settings and the last cycles are below, and then, as a sample of VASP's projections, those of the highest filled band at the first k-point. The atoms are 8 Sb, 4 Ir, in that order.

```
ENCUT = 500
ISMEAR = 0
SIGMA = 0.03
METAGGA = R2SCAN
LORBIT = 1
RWIGS = 1.39 1.41

       N       E                     dE             d eps       ncg     rms          rms(c)
DAV:   9    -0.422576290540E+03   -0.13754E-04   -0.22298E-04  9596   0.252E-01    0.422E-02
DAV:  10    -0.422576292049E+03   -0.15088E-05   -0.26407E-05  6284   0.107E-01
   1 F= -.42257629E+03 E0= -.42257629E+03  d E =-.198352E-11

band    94 # energy    5.99476544 # occ.  2.00000000
ion      s     py     pz     px    dxy    dyz    dz2    dxz  x2-y2  fy3x2   fxyz   fyz2    fz3   fxz2   fzx2    fx3    tot
    1  0.001  0.000  0.001  0.008  0.002  0.000  0.000  0.000  0.000  0.000  0.000  0.000  0.000  0.000  0.000  0.000  0.014
    2  0.001  0.000  0.001  0.008  0.002  0.000  0.000  0.000  0.000  0.000  0.000  0.000  0.000  0.000  0.000  0.000  0.014
    3  0.001  0.000  0.001  0.008  0.002  0.000  0.000  0.000  0.000  0.000  0.000  0.000  0.000  0.000  0.000  0.000  0.014
    4  0.001  0.000  0.001  0.008  0.002  0.000  0.000  0.000  0.000  0.000  0.000  0.000  0.000  0.000  0.000  0.000  0.014
    5  0.004  0.005  0.001  0.000  0.001  0.002  0.000  0.000  0.000  0.000  0.001  0.000  0.000  0.000  0.000  0.000  0.016
    6  0.004  0.005  0.001  0.000  0.001  0.002  0.000  0.000  0.000  0.000  0.001  0.000  0.000  0.000  0.000  0.000  0.016
    7  0.004  0.005  0.001  0.000  0.001  0.002  0.000  0.000  0.000  0.000  0.001  0.000  0.000  0.000  0.000  0.000  0.016
    8  0.004  0.005  0.001  0.000  0.001  0.002  0.000  0.000  0.000  0.000  0.001  0.000  0.000  0.000  0.000  0.000  0.016
    9  0.001  0.000  0.001  0.002  0.001  0.000  0.009  0.044  0.120  0.000  0.000  0.000  0.000  0.000  0.000  0.000  0.178
   10  0.001  0.000  0.001  0.002  0.001  0.000  0.009  0.044  0.120  0.000  0.000  0.000  0.000  0.000  0.000  0.000  0.178
   11  0.001  0.000  0.001  0.002  0.001  0.000  0.009  0.044  0.120  0.000  0.000  0.000  0.000  0.000  0.000  0.000  0.178
   12  0.001  0.000  0.001  0.002  0.001  0.000  0.009  0.044  0.120  0.000  0.000  0.000  0.000  0.000  0.000  0.000  0.178
tot    0.025  0.022  0.011  0.040  0.019  0.010  0.038  0.179  0.479  0.001  0.004  0.001  0.001  0.000  0.000  0.000  0.831
```

In LAK, on a 4×5×5 mesh, the highest filled level is at 7.5268 eV. The settings and the last cycles are below, and then, as a sample of VASP's projections, those of the highest filled band at the first k-point. The atoms are 8 Sb, 4 Ir, in that order.

```
ENCUT = 500
ISMEAR = 0
SIGMA = 0.03
METAGGA = LAK
LORBIT = 1
RWIGS = 1.39 1.41

       N       E                     dE             d eps       ncg     rms          rms(c)
DAV:  16     0.427942001694E+03   -0.85399E-04   -0.17931E-05  5411   0.108E-01    0.334E-02
DAV:  17     0.427942011880E+03    0.10186E-04   -0.21549E-05  5172   0.184E-01
   1 F= 0.42794201E+03 E0= 0.42794201E+03  d E =-.263239E-19

band    94 # energy    6.29661151 # occ.  2.00000000
ion      s     py     pz     px    dxy    dyz    dz2    dxz  x2-y2  fy3x2   fxyz   fyz2    fz3   fxz2   fzx2    fx3    tot
    1  0.001  0.000  0.001  0.009  0.002  0.000  0.000  0.000  0.000  0.000  0.000  0.000  0.000  0.000  0.000  0.000  0.015
    2  0.001  0.000  0.001  0.009  0.002  0.000  0.000  0.000  0.000  0.000  0.000  0.000  0.000  0.000  0.000  0.000  0.015
    3  0.001  0.000  0.001  0.009  0.002  0.000  0.000  0.000  0.000  0.000  0.000  0.000  0.000  0.000  0.000  0.000  0.015
    4  0.001  0.000  0.001  0.009  0.002  0.000  0.000  0.000  0.000  0.000  0.000  0.000  0.000  0.000  0.000  0.000  0.015
    5  0.004  0.006  0.001  0.000  0.001  0.002  0.000  0.001  0.000  0.000  0.001  0.000  0.000  0.000  0.000  0.000  0.016
    6  0.004  0.006  0.001  0.000  0.001  0.002  0.000  0.001  0.000  0.000  0.001  0.000  0.000  0.000  0.000  0.000  0.016
    7  0.004  0.006  0.001  0.000  0.001  0.002  0.000  0.001  0.000  0.000  0.001  0.000  0.000  0.000  0.000  0.000  0.016
    8  0.004  0.006  0.001  0.000  0.001  0.002  0.000  0.001  0.000  0.000  0.001  0.000  0.000  0.000  0.000  0.000  0.016
    9  0.001  0.000  0.001  0.002  0.001  0.000  0.009  0.044  0.116  0.000  0.000  0.000  0.000  0.000  0.000  0.000  0.175
   10  0.001  0.000  0.001  0.002  0.001  0.000  0.009  0.044  0.116  0.000  0.000  0.000  0.000  0.000  0.000  0.000  0.175
   11  0.001  0.000  0.001  0.002  0.001  0.000  0.009  0.044  0.116  0.000  0.000  0.000  0.000  0.000  0.000  0.000  0.175
   12  0.001  0.000  0.001  0.002  0.001  0.000  0.009  0.044  0.116  0.000  0.000  0.000  0.000  0.000  0.000  0.000  0.175
tot    0.024  0.024  0.012  0.043  0.020  0.010  0.037  0.180  0.464  0.001  0.004  0.001  0.001  0.000  0.000  0.000  0.823
```

The filled states of r²SCAN, per eV and atom, summed from VASP's projections with a Gaussian of standard deviation 0.15 eV, and the two spectra in barns per eV and atom, are below. Rows with next to no filled states are left out.

| Binding energy (eV) | Sb s | Sb p | Sb d | Sb f | Ir s | Ir p | Ir d | At 1.5 keV | At 6 keV |
| --- | --- | --- | --- | --- | --- | --- | --- | --- | --- |
| -0.4 | 0.000 | 0.000 | 0.000 | 0.000 | 0.000 | 0.000 | 0.000 | 9.45 | 0.393 |
| -0.2 | 0.000 | 0.007 | 0.000 | 0.000 | 0.000 | 0.001 | 0.002 | 38.4 | 1.58 |
| 0.0 | 0.001 | 0.032 | 0.002 | 0.000 | 0.001 | 0.007 | 0.010 | 114 | 4.65 |
| 0.2 | 0.004 | 0.072 | 0.004 | 0.001 | 0.002 | 0.016 | 0.036 | 262 | 10.5 |
| 0.4 | 0.009 | 0.160 | 0.009 | 0.002 | 0.004 | 0.035 | 0.101 | 458 | 18.2 |
| 0.6 | 0.010 | 0.193 | 0.012 | 0.003 | 0.005 | 0.042 | 0.150 | 628 | 24.5 |
| 0.8 | 0.010 | 0.171 | 0.012 | 0.003 | 0.006 | 0.035 | 0.177 | 778 | 29.7 |
| 1.0 | 0.012 | 0.182 | 0.014 | 0.004 | 0.007 | 0.037 | 0.254 | 977 | 36.6 |
| 1.2 | 0.014 | 0.196 | 0.019 | 0.005 | 0.009 | 0.040 | 0.399 | 1180 | 43.7 |
| 1.4 | 0.015 | 0.176 | 0.018 | 0.005 | 0.011 | 0.036 | 0.425 | 1270 | 46.6 |
| 1.6 | 0.015 | 0.143 | 0.016 | 0.004 | 0.008 | 0.031 | 0.372 | 1300 | 47 |
| 1.8 | 0.015 | 0.139 | 0.017 | 0.005 | 0.007 | 0.032 | 0.432 | 1420 | 51 |
| 2.0 | 0.017 | 0.145 | 0.019 | 0.007 | 0.009 | 0.033 | 0.569 | 1650 | 59 |
| 2.2 | 0.018 | 0.134 | 0.020 | 0.008 | 0.009 | 0.029 | 0.679 | 1890 | 67 |
| 2.4 | 0.018 | 0.121 | 0.022 | 0.009 | 0.009 | 0.023 | 0.754 | 2060 | 72.7 |
| 2.6 | 0.018 | 0.122 | 0.024 | 0.009 | 0.010 | 0.022 | 0.802 | 2130 | 74.7 |
| 2.8 | 0.018 | 0.132 | 0.024 | 0.008 | 0.013 | 0.021 | 0.748 | 2060 | 72.5 |
| 3.0 | 0.018 | 0.149 | 0.022 | 0.007 | 0.015 | 0.020 | 0.647 | 1910 | 67.5 |
| 3.2 | 0.016 | 0.163 | 0.022 | 0.006 | 0.015 | 0.018 | 0.600 | 1750 | 62.1 |
| 3.4 | 0.013 | 0.161 | 0.019 | 0.005 | 0.015 | 0.015 | 0.535 | 1580 | 56.3 |
| 3.6 | 0.013 | 0.165 | 0.016 | 0.004 | 0.017 | 0.014 | 0.441 | 1410 | 50.9 |
| 3.8 | 0.014 | 0.187 | 0.015 | 0.003 | 0.019 | 0.015 | 0.421 | 1270 | 46.1 |
| 4.0 | 0.011 | 0.161 | 0.011 | 0.003 | 0.016 | 0.012 | 0.344 | 1120 | 40.8 |
| 4.2 | 0.011 | 0.146 | 0.008 | 0.002 | 0.012 | 0.010 | 0.299 | 977 | 36 |
| 4.4 | 0.012 | 0.146 | 0.007 | 0.002 | 0.013 | 0.010 | 0.270 | 882 | 32.8 |
| 4.6 | 0.012 | 0.149 | 0.006 | 0.001 | 0.017 | 0.010 | 0.238 | 825 | 31 |
| 4.8 | 0.013 | 0.163 | 0.006 | 0.001 | 0.020 | 0.011 | 0.231 | 794 | 30.3 |
| 5.0 | 0.014 | 0.181 | 0.006 | 0.001 | 0.026 | 0.013 | 0.217 | 761 | 29.7 |
| 5.2 | 0.017 | 0.174 | 0.005 | 0.001 | 0.034 | 0.012 | 0.175 | 717 | 28.7 |
| 5.4 | 0.025 | 0.189 | 0.005 | 0.001 | 0.051 | 0.012 | 0.167 | 667 | 27.5 |
| 5.6 | 0.026 | 0.179 | 0.004 | 0.001 | 0.060 | 0.011 | 0.139 | 574 | 24.3 |
| 5.8 | 0.016 | 0.128 | 0.003 | 0.000 | 0.050 | 0.008 | 0.080 | 426 | 18.5 |
| 6.0 | 0.010 | 0.089 | 0.002 | 0.000 | 0.037 | 0.005 | 0.048 | 271 | 12 |
| 6.2 | 0.005 | 0.038 | 0.001 | 0.000 | 0.018 | 0.002 | 0.020 | 143 | 6.41 |
| 6.4 | 0.001 | 0.009 | 0.000 | 0.000 | 0.005 | 0.000 | 0.004 | 57.6 | 2.63 |
| 6.6 | 0.000 | 0.002 | 0.000 | 0.000 | 0.001 | 0.000 | 0.001 | 17.5 | 0.814 |
| 6.8 | 0.000 | 0.001 | 0.000 | 0.000 | 0.001 | 0.000 | 0.000 | 4.38 | 0.21 |
| 8.0 | 0.001 | 0.000 | 0.000 | 0.000 | 0.000 | 0.000 | 0.000 | 22.9 | 1.35 |
| 8.2 | 0.022 | 0.001 | 0.000 | 0.000 | 0.000 | 0.001 | 0.003 | 90.4 | 5.31 |
| 8.4 | 0.133 | 0.006 | 0.001 | 0.000 | 0.003 | 0.007 | 0.020 | 224 | 13.1 |
| 8.6 | 0.280 | 0.013 | 0.002 | 0.000 | 0.008 | 0.013 | 0.044 | 369 | 21.6 |
| 8.8 | 0.337 | 0.016 | 0.003 | 0.000 | 0.013 | 0.014 | 0.053 | 432 | 25.4 |
| 9.0 | 0.261 | 0.012 | 0.002 | 0.000 | 0.011 | 0.011 | 0.037 | 393 | 23.3 |
| 9.2 | 0.205 | 0.010 | 0.002 | 0.000 | 0.010 | 0.010 | 0.022 | 318 | 19.1 |
| 9.4 | 0.184 | 0.009 | 0.002 | 0.000 | 0.011 | 0.009 | 0.018 | 255 | 15.5 |
| 9.6 | 0.123 | 0.006 | 0.001 | 0.000 | 0.010 | 0.005 | 0.012 | 213 | 13.1 |
| 9.8 | 0.127 | 0.007 | 0.001 | 0.000 | 0.011 | 0.004 | 0.011 | 219 | 13.5 |
| 10.0 | 0.198 | 0.009 | 0.001 | 0.000 | 0.012 | 0.006 | 0.017 | 270 | 16.7 |
| 10.2 | 0.269 | 0.010 | 0.002 | 0.000 | 0.012 | 0.008 | 0.024 | 316 | 19.6 |
| 10.4 | 0.250 | 0.010 | 0.001 | 0.000 | 0.011 | 0.007 | 0.021 | 312 | 19.4 |
| 10.6 | 0.195 | 0.009 | 0.001 | 0.000 | 0.011 | 0.006 | 0.013 | 273 | 17.2 |
| 10.8 | 0.184 | 0.009 | 0.001 | 0.000 | 0.012 | 0.006 | 0.009 | 232 | 14.9 |
| 11.0 | 0.160 | 0.008 | 0.001 | 0.000 | 0.011 | 0.006 | 0.006 | 192 | 12.5 |
| 11.2 | 0.103 | 0.005 | 0.000 | 0.000 | 0.009 | 0.004 | 0.003 | 155 | 10.2 |
| 11.4 | 0.109 | 0.005 | 0.000 | 0.000 | 0.012 | 0.003 | 0.002 | 135 | 9.02 |
| 11.6 | 0.111 | 0.005 | 0.000 | 0.000 | 0.013 | 0.003 | 0.002 | 123 | 8.26 |
| 11.8 | 0.079 | 0.003 | 0.000 | 0.000 | 0.011 | 0.002 | 0.001 | 106 | 7.16 |
| 12.0 | 0.075 | 0.003 | 0.000 | 0.000 | 0.011 | 0.002 | 0.001 | 90 | 6.13 |
| 12.2 | 0.065 | 0.002 | 0.000 | 0.000 | 0.010 | 0.001 | 0.000 | 76.4 | 5.24 |
| 12.4 | 0.050 | 0.001 | 0.000 | 0.000 | 0.008 | 0.001 | 0.000 | 62.4 | 4.3 |
| 12.6 | 0.044 | 0.001 | 0.000 | 0.000 | 0.008 | 0.000 | 0.000 | 48 | 3.32 |
| 12.8 | 0.028 | 0.000 | 0.000 | 0.000 | 0.005 | 0.000 | 0.000 | 31.8 | 2.21 |
| 13.0 | 0.010 | 0.000 | 0.000 | 0.000 | 0.002 | 0.000 | 0.000 | 15.9 | 1.11 |
| 13.2 | 0.001 | 0.000 | 0.000 | 0.000 | 0.000 | 0.000 | 0.000 | 5.52 | 0.385 |
| 29.0 | 0.000 | 0.000 | 0.023 | 0.000 | 0.000 | 0.000 | 0.000 | 3660 | 50.5 |
| 29.2 | 0.000 | 0.000 | 1.023 | 0.000 | 0.000 | 0.000 | 0.000 | 14800 | 204 |
| 29.4 | 0.000 | 0.000 | 8.820 | 0.000 | 0.001 | 0.001 | 0.001 | 33500 | 461 |
| 29.6 | 0.000 | 0.000 | 15.856 | 0.000 | 0.001 | 0.001 | 0.002 | 42200 | 581 |
| 29.8 | 0.000 | 0.000 | 6.551 | 0.000 | 0.000 | 0.000 | 0.001 | 29900 | 412 |
| 30.0 | 0.000 | 0.000 | 0.656 | 0.000 | 0.000 | 0.000 | 0.000 | 12000 | 165 |
| 30.2 | 0.000 | 0.000 | 0.015 | 0.000 | 0.000 | 0.000 | 0.000 | 2710 | 37.3 |

The peaks at 1.5 keV are below. A peak's place in LAK is the energy that has the same share of the electrons above it.

| Phase | Binding energy (eV) | In LAK (eV) | Height (b/eV per atom) | Made of |
| --- | --- | --- | --- | --- |
| Sb2Ir | 2.6 ± 0.1 | 2.7 | 2130 | Ir d 87% |
| Sb2Ir | 8.8 ± 0.1 | 8.9 | 432 | Sb s 65%, Ir d 24% |
| Sb2Ir | 29.6 ± 0.3 | 29.9 | 42200 | Sb d 100% |

## UIr3, a competing phase

In r²SCAN, on a 9×9×9 mesh, the Fermi level is at 12.8646 eV. The settings and the last cycles are below, and then, as a sample of VASP's projections, those of the highest filled band of spin up at the first k-point. The atoms are 3 Ir, 1 U, in that order.

```
ENCUT = 500
ISMEAR = 0
SIGMA = 0.1
ISPIN = 2
METAGGA = R2SCAN
LORBIT = 1
RWIGS = 1.41 1.45

       N       E                     dE             d eps       ncg     rms          rms(c)
DAV:  38    -0.241407040181E+03   -0.63875E-05   -0.77051E-06  4154   0.226E-02    0.131E-02
DAV:  39    -0.241407040137E+03    0.44232E-07   -0.22249E-06  3323   0.101E-02
   1 F= -.24140704E+03 E0= -.24139790E+03  d E =-.182814E-01  mag=    -0.4553

band    28 # energy   11.88069917 # occ.  1.00000000
ion      s     py     pz     px    dxy    dyz    dz2    dxz  x2-y2  fy3x2   fxyz   fyz2    fz3   fxz2   fzx2    fx3    tot
    1  0.001  0.000  0.000  0.000  0.000  0.000  0.180  0.000  0.027  0.000  0.000  0.000  0.000  0.000  0.000  0.000  0.208
    2  0.001  0.000  0.000  0.000  0.000  0.000  0.180  0.000  0.027  0.000  0.000  0.000  0.000  0.000  0.000  0.000  0.208
    3  0.002  0.000  0.000  0.000  0.000  0.000  0.504  0.000  0.000  0.000  0.000  0.000  0.000  0.000  0.000  0.000  0.506
    4  0.000  0.000  0.000  0.000  0.000  0.000  0.015  0.000  0.000  0.000  0.000  0.000  0.000  0.000  0.000  0.000  0.015
tot    0.003  0.000  0.000  0.000  0.000  0.000  0.879  0.000  0.055  0.000  0.000  0.000  0.000  0.000  0.000  0.000  0.937
```

In LAK, on a 9×9×9 mesh, the Fermi level is at 13.0832 eV. The settings and the last cycles are below, and then, as a sample of VASP's projections, those of the highest filled band of spin up at the first k-point. The atoms are 3 Ir, 1 U, in that order.

```
ENCUT = 500
ISMEAR = 0
SIGMA = 0.1
ISPIN = 2
METAGGA = LAK
LORBIT = 1
RWIGS = 1.41 1.45

       N       E                     dE             d eps       ncg     rms          rms(c)
DAV:  31     0.198260087990E+03   -0.17800E-04   -0.38504E-05  6181   0.325E-02    0.169E-02
DAV:  32     0.198260086278E+03   -0.17125E-05   -0.97454E-06  4933   0.289E-02
   1 F= 0.19826009E+03 E0= 0.19826893E+03  d E =-.176859E-01  mag=     0.4199

band    34 # energy   12.90185973 # occ.  0.99482475
ion      s     py     pz     px    dxy    dyz    dz2    dxz  x2-y2  fy3x2   fxyz   fyz2    fz3   fxz2   fzx2    fx3    tot
    1  0.000  0.000  0.025  0.000  0.000  0.000  0.000  0.000  0.000  0.000  0.000  0.000  0.000  0.000  0.001  0.000  0.026
    2  0.000  0.000  0.025  0.000  0.000  0.000  0.000  0.000  0.000  0.000  0.000  0.000  0.000  0.000  0.001  0.000  0.026
    3  0.000  0.000  0.031  0.000  0.000  0.000  0.000  0.000  0.000  0.000  0.000  0.000  0.004  0.000  0.000  0.000  0.035
    4  0.000  0.000  0.009  0.000  0.000  0.000  0.000  0.000  0.000  0.000  0.000  0.000  0.781  0.000  0.000  0.000  0.789
tot    0.000  0.000  0.090  0.000  0.000  0.000  0.000  0.000  0.000  0.000  0.000  0.000  0.785  0.000  0.002  0.000  0.876
```

The filled states of r²SCAN, per eV and atom, summed from VASP's projections with a Gaussian of standard deviation 0.15 eV, and the two spectra in barns per eV and atom, are below. Rows with next to no filled states are left out.

| Binding energy (eV) | Ir s | Ir p | Ir d | Ir f | U s | U p | U d | U f | At 1.5 keV | At 6 keV |
| --- | --- | --- | --- | --- | --- | --- | --- | --- | --- | --- |
| -0.4 | 0.000 | 0.000 | 0.003 | 0.000 | 0.000 | 0.000 | 0.000 | 0.004 | 162 | 3.42 |
| -0.2 | 0.000 | 0.003 | 0.040 | 0.001 | 0.000 | 0.001 | 0.001 | 0.045 | 521 | 11.1 |
| 0.0 | 0.002 | 0.013 | 0.152 | 0.004 | 0.000 | 0.003 | 0.005 | 0.180 | 1050 | 22.9 |
| 0.2 | 0.003 | 0.030 | 0.252 | 0.006 | 0.001 | 0.005 | 0.011 | 0.245 | 1390 | 32.1 |
| 0.4 | 0.006 | 0.038 | 0.239 | 0.005 | 0.001 | 0.006 | 0.012 | 0.159 | 1380 | 34.7 |
| 0.6 | 0.007 | 0.039 | 0.252 | 0.004 | 0.001 | 0.007 | 0.011 | 0.102 | 1260 | 35.5 |
| 0.8 | 0.008 | 0.046 | 0.326 | 0.005 | 0.002 | 0.009 | 0.017 | 0.067 | 1240 | 38.5 |
| 1.0 | 0.009 | 0.052 | 0.355 | 0.005 | 0.003 | 0.007 | 0.021 | 0.067 | 1370 | 44.1 |
| 1.2 | 0.014 | 0.072 | 0.441 | 0.006 | 0.004 | 0.008 | 0.027 | 0.093 | 1580 | 51.1 |
| 1.4 | 0.016 | 0.078 | 0.492 | 0.006 | 0.005 | 0.010 | 0.030 | 0.099 | 1770 | 57.5 |
| 1.6 | 0.016 | 0.068 | 0.558 | 0.007 | 0.004 | 0.010 | 0.028 | 0.090 | 1900 | 61.9 |
| 1.8 | 0.017 | 0.058 | 0.598 | 0.007 | 0.002 | 0.011 | 0.019 | 0.090 | 2020 | 65.6 |
| 2.0 | 0.020 | 0.052 | 0.640 | 0.007 | 0.001 | 0.012 | 0.017 | 0.096 | 2220 | 72 |
| 2.2 | 0.022 | 0.048 | 0.738 | 0.008 | 0.001 | 0.014 | 0.021 | 0.094 | 2730 | 88.8 |
| 2.4 | 0.031 | 0.059 | 1.025 | 0.009 | 0.000 | 0.023 | 0.031 | 0.142 | 3840 | 125 |
| 2.6 | 0.050 | 0.070 | 1.835 | 0.012 | 0.001 | 0.046 | 0.067 | 0.249 | 5220 | 169 |
| 2.8 | 0.057 | 0.064 | 2.194 | 0.014 | 0.001 | 0.049 | 0.093 | 0.276 | 5740 | 187 |
| 3.0 | 0.054 | 0.046 | 1.645 | 0.012 | 0.001 | 0.039 | 0.080 | 0.171 | 4930 | 164 |
| 3.2 | 0.044 | 0.036 | 1.082 | 0.010 | 0.001 | 0.032 | 0.060 | 0.078 | 3650 | 124 |
| 3.4 | 0.039 | 0.042 | 0.869 | 0.010 | 0.001 | 0.026 | 0.052 | 0.046 | 2660 | 93.4 |
| 3.6 | 0.033 | 0.035 | 0.680 | 0.008 | 0.001 | 0.018 | 0.045 | 0.032 | 2030 | 72.5 |
| 3.8 | 0.022 | 0.030 | 0.505 | 0.006 | 0.001 | 0.012 | 0.039 | 0.019 | 1640 | 58.9 |
| 4.0 | 0.015 | 0.033 | 0.476 | 0.005 | 0.001 | 0.009 | 0.030 | 0.018 | 1560 | 55.7 |
| 4.2 | 0.016 | 0.043 | 0.602 | 0.005 | 0.003 | 0.009 | 0.031 | 0.027 | 1760 | 62.4 |
| 4.4 | 0.017 | 0.057 | 0.762 | 0.006 | 0.004 | 0.009 | 0.042 | 0.036 | 2040 | 72.1 |
| 4.6 | 0.017 | 0.061 | 0.804 | 0.007 | 0.008 | 0.008 | 0.045 | 0.040 | 2190 | 77.4 |
| 4.8 | 0.016 | 0.054 | 0.754 | 0.005 | 0.011 | 0.009 | 0.036 | 0.037 | 2210 | 78.2 |
| 5.0 | 0.015 | 0.048 | 0.793 | 0.005 | 0.015 | 0.012 | 0.031 | 0.035 | 2190 | 77.7 |
| 5.2 | 0.022 | 0.038 | 0.731 | 0.004 | 0.016 | 0.009 | 0.027 | 0.030 | 2170 | 77.7 |
| 5.4 | 0.044 | 0.037 | 0.808 | 0.005 | 0.018 | 0.009 | 0.045 | 0.028 | 2160 | 78.3 |
| 5.6 | 0.070 | 0.035 | 0.737 | 0.005 | 0.013 | 0.010 | 0.053 | 0.023 | 2090 | 77 |
| 5.8 | 0.095 | 0.031 | 0.649 | 0.005 | 0.012 | 0.008 | 0.058 | 0.017 | 1980 | 74.5 |
| 6.0 | 0.119 | 0.033 | 0.684 | 0.005 | 0.011 | 0.009 | 0.076 | 0.014 | 1850 | 71.2 |
| 6.2 | 0.126 | 0.029 | 0.570 | 0.004 | 0.006 | 0.008 | 0.072 | 0.010 | 1610 | 63 |
| 6.4 | 0.125 | 0.023 | 0.378 | 0.002 | 0.004 | 0.009 | 0.048 | 0.006 | 1270 | 51.2 |
| 6.6 | 0.136 | 0.023 | 0.280 | 0.002 | 0.004 | 0.010 | 0.039 | 0.005 | 974 | 41 |
| 6.8 | 0.131 | 0.019 | 0.220 | 0.001 | 0.004 | 0.008 | 0.033 | 0.003 | 761 | 33.1 |
| 7.0 | 0.105 | 0.011 | 0.168 | 0.001 | 0.003 | 0.006 | 0.027 | 0.002 | 584 | 26.1 |
| 7.2 | 0.101 | 0.011 | 0.115 | 0.001 | 0.005 | 0.006 | 0.018 | 0.001 | 412 | 19.1 |
| 7.4 | 0.060 | 0.007 | 0.049 | 0.000 | 0.003 | 0.003 | 0.008 | 0.000 | 253 | 12.4 |
| 7.6 | 0.047 | 0.006 | 0.018 | 0.000 | 0.004 | 0.003 | 0.002 | 0.000 | 141 | 7.61 |
| 7.8 | 0.040 | 0.005 | 0.009 | 0.000 | 0.003 | 0.002 | 0.001 | 0.000 | 83.3 | 4.99 |
| 8.0 | 0.027 | 0.003 | 0.005 | 0.000 | 0.002 | 0.002 | 0.000 | 0.000 | 54.8 | 3.51 |
| 8.2 | 0.019 | 0.002 | 0.003 | 0.000 | 0.002 | 0.001 | 0.000 | 0.000 | 42.9 | 2.87 |
| 8.4 | 0.033 | 0.002 | 0.004 | 0.000 | 0.003 | 0.001 | 0.000 | 0.000 | 40.1 | 2.75 |
| 8.6 | 0.025 | 0.002 | 0.002 | 0.000 | 0.002 | 0.001 | 0.000 | 0.000 | 34 | 2.36 |
| 8.8 | 0.013 | 0.001 | 0.001 | 0.000 | 0.001 | 0.000 | 0.000 | 0.000 | 24.7 | 1.74 |
| 9.0 | 0.014 | 0.000 | 0.001 | 0.000 | 0.001 | 0.000 | 0.000 | 0.000 | 18.6 | 1.34 |
| 9.2 | 0.013 | 0.000 | 0.001 | 0.000 | 0.001 | 0.000 | 0.000 | 0.000 | 14.3 | 1.03 |
| 19.2 | 0.000 | 0.000 | 0.000 | 0.000 | 0.000 | 0.001 | 0.000 | 0.000 | 54 | 4.08 |
| 19.4 | 0.000 | 0.000 | 0.001 | 0.000 | 0.000 | 0.034 | 0.000 | 0.000 | 257 | 19.4 |
| 19.6 | 0.001 | 0.004 | 0.006 | 0.002 | 0.000 | 0.352 | 0.000 | 0.000 | 751 | 56.8 |
| 19.8 | 0.004 | 0.013 | 0.019 | 0.004 | 0.000 | 1.024 | 0.000 | 0.000 | 1460 | 110 |
| 20.0 | 0.012 | 0.019 | 0.026 | 0.005 | 0.000 | 1.500 | 0.000 | 0.000 | 2030 | 153 |
| 20.2 | 0.019 | 0.020 | 0.029 | 0.005 | 0.000 | 1.660 | 0.000 | 0.000 | 2100 | 158 |
| 20.4 | 0.018 | 0.013 | 0.018 | 0.003 | 0.000 | 1.105 | 0.000 | 0.000 | 1610 | 122 |
| 20.6 | 0.011 | 0.005 | 0.008 | 0.001 | 0.000 | 0.485 | 0.000 | 0.000 | 900 | 68.1 |
| 20.8 | 0.003 | 0.001 | 0.002 | 0.000 | 0.000 | 0.096 | 0.000 | 0.000 | 355 | 26.9 |
| 21.0 | 0.000 | 0.000 | 0.000 | 0.000 | 0.000 | 0.006 | 0.000 | 0.000 | 93.2 | 7.06 |

The peaks at 1.5 keV are below. A peak's place in LAK is the energy that has the same share of the electrons above it.

| Phase | Binding energy (eV) | In LAK (eV) | Height (b/eV per atom) | Made of |
| --- | --- | --- | --- | --- |
| UIr3 | 2.8 ± <0.1 | 2.8 | 5740 | Ir d 77%, U f 17% |
| UIr3 | 4.7 ± <0.1 | 4.7 | 2210 | Ir d 85% |
| UIr3 | 20.1 ± 0.1 | 20.0 | 2140 | U p 96% |

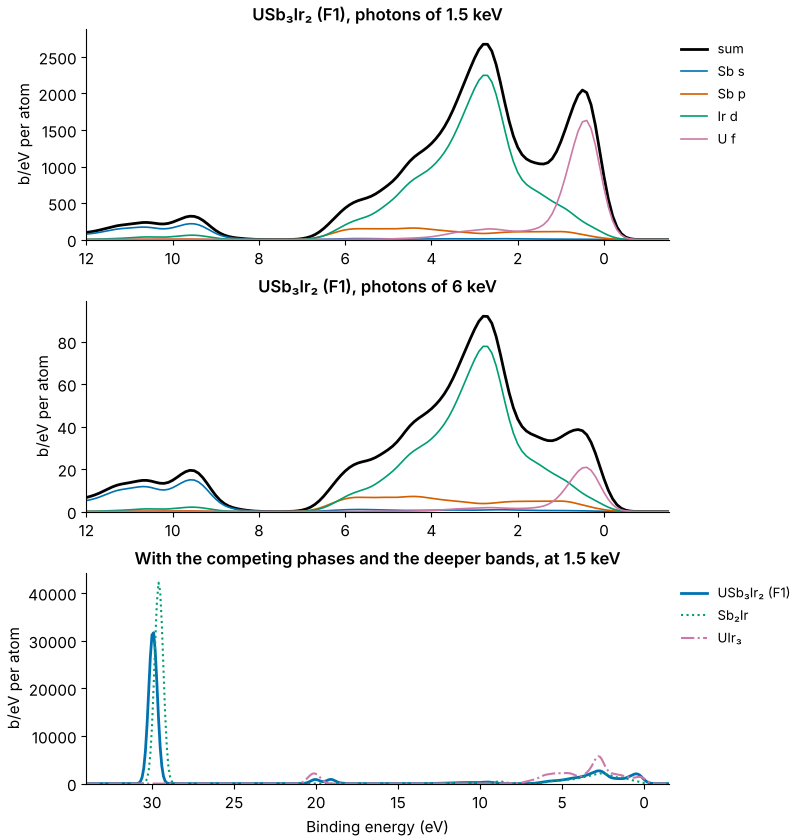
The valence photoemission of USb3Ir2 (F1) in r²SCAN without spin–orbit coupling, by orbital at two photon energies, and beside its competing phases. Each crystal's energies are counted from its own valence top, or Fermi level if it has no gap, and lines are drawn 0.6 eV wide. The first two panels are scaled to the upper band, so a deeper peak may run off them.

## Wall times

Each is the whole time from the start to the converged result. Like runs can differ several times over from one machine to another.

```
VASP, r²SCAN, valence states, USb3Ir2 (F1-1), 24 atoms, 500 eV, 5×5×5 k-points: 236.5 min on 16 virtual CPU cores (AMD EPYC)
VASP, LAK, valence states, USb3Ir2 (F1-1), 24 atoms, 500 eV, 5×5×5 k-points: 224.7 min on 16 virtual CPU cores (AMD EPYC)
VASP, r²SCAN, valence states, Sb2Ir, 12 atoms, 500 eV, 4×5×5 k-points: 4.7 min on 16 virtual CPU cores (AMD EPYC)
VASP, LAK, valence states, Sb2Ir, 12 atoms, 500 eV, 4×5×5 k-points: 5.8 min on 16 virtual CPU cores (Intel(R) Xeon(R) Processor @ 2.80GHz)
VASP, r²SCAN, valence states, UIr3, 4 atoms, 500 eV, 9×9×9 k-points: 1.8 min on 16 virtual CPU cores (AMD EPYC)
VASP, LAK, valence states, UIr3, 4 atoms, 500 eV, 9×9×9 k-points: 0.78 min on 16 virtual CPU cores (AMD EPYC)
```
